# The statistical mechanics of V2Fe5Te2S8

The nominal charges in V2Fe5Te2S8 are V +5, Fe +2, Te -2 and S -2. This works out the orderings within each of its polymorphs, which polymorph is lowest at each temperature, and whether it would split into other compounds. These energies come from a learned interatomic potential, not from DFT, and are for static structures at zero pressure. Heights are in meV per atom above the lowest state that the search found. A structure is given by its space group, its conventional cell in Å and degrees, and one atom of each site, with its Wyckoff position and fractional coordinates. Wave vectors and meshes refer to the primitive cell that was calculated, which isn't always the one printed. An atom's neighbours are those within 1.2 times the distance of its nearest, with each distance scaled by the two atoms' covalent radii, and any within the sum of those radii.

## Exchanges

The energy in eV to exchange two atoms and relax, from the cheapest to the dearest exchange tried:
In S1, in a cell of 51 atoms: S with Te, 0.63 to 1.13; V with Fe, 0.19 to 0.87.
In S49, in a cell of 34 atoms: S with Te, 0.12 to 1.36; V with Fe, 0.10 to 0.73.
In S61, in a cell of 34 atoms: S with Te, 0.41 to 1.40; V with Fe, 0.16 to 0.67.

## Framework F1

Framework F1 was taken from state S1. In its cell of 51 atoms, V and Fe share sites, which gives 54264 arrangements. With the shared sites taken as alike it has space group C2/m, and 6 symmetry operations map the cell on itself. 1817 distinct ones were relaxed. A lattice cluster expansion proposed most of them, by importance sampling, but every energy is the potential's own.

At 300 K, kT = 0.02585 eV. For F1, the 10 largest terms g exp(−ΔE/kT), with ΔE in eV for the cell of 51 atoms above its lowest ordering, and g the number of arrangements that an ordering stands for:
1 × exp(−0.0000/0.02585) = 1
6 × exp(−0.1766/0.02585) = 0.006474
6 × exp(−0.1895/0.02585) = 0.00393
2 × exp(−0.1929/0.02585) = 0.001148
6 × exp(−0.2317/0.02585) = 0.0007689
6 × exp(−0.2417/0.02585) = 0.0005223
6 × exp(−0.2468/0.02585) = 0.0004288
6 × exp(−0.2512/0.02585) = 0.0003612
6 × exp(−0.2619/0.02585) = 0.0002392
6 × exp(−0.2625/0.02585) = 0.0002336
The other 1807 orderings add 0.0008855.
Z = 1.015, so F = −kT ln Z = -0.0004 eV for the cell, or -0.01 meV/atom. The mean ΔE is 0.0030 eV, so S = ln Z + ⟨ΔE⟩/kT = 0.015 + 0.114 = 0.129 k for the cell, against ln 54264 = 10.902 k for a random arrangement.

At 900 K, kT = 0.07756 eV. For F1, the 10 largest terms g exp(−ΔE/kT), with ΔE in eV for the cell of 51 atoms above its lowest ordering, and g the number of arrangements that an ordering stands for:
1 × exp(−0.0000/0.07756) = 1
6 × exp(−0.1766/0.07756) = 0.6154
6 × exp(−0.1895/0.07756) = 0.5211
6 × exp(−0.2317/0.07756) = 0.3025
6 × exp(−0.2417/0.07756) = 0.2659
6 × exp(−0.2468/0.07756) = 0.249
6 × exp(−0.2512/0.07756) = 0.2352
6 × exp(−0.2619/0.07756) = 0.205
6 × exp(−0.2625/0.07756) = 0.2033
6 × exp(−0.2635/0.07756) = 0.2008
The other 1807 orderings add 7.04.
Z = 10.84, so F = −kT ln Z = -0.1848 eV for the cell, or -3.62 meV/atom. The mean ΔE is 0.3384 eV, so S = ln Z + ⟨ΔE⟩/kT = 2.383 + 4.363 = 6.746 k for the cell, against ln 54264 = 10.902 k for a random arrangement.

For F1 against temperature: the mean energy and the free energy of the arrangements (meV/atom above the lowest state, without vibrations), their entropy and heat capacity (k per atom), the lowest ordering's share, and the Warren–Cowley parameters of nearest shared sites (V-Fe), which are negative where unlike neighbours are commoner than by chance. Where the atoms' sizes differ much, that shell can miss the longer bonds, and since the parameters are normalised by the overall composition they can then pass their usual bounds. An ordering's symmetry copies count as arrangements here. A random arrangement's entropy is 0.214 k per atom.
100 K: E 0.0, F 0.0, S 0.000, C 0.000, lowest 100%, α -0.84
200 K: E 0.0, F 0.0, S 0.000, C 0.001, lowest 100%, α -0.84
300 K: E +0.1, F 0.0, S 0.003, C 0.018, lowest 99%, α -0.83
450 K: E +0.9, F -0.2, S 0.027, C 0.123, lowest 81%, α -0.79
600 K: E +3.0, F -0.8, S 0.074, C 0.187, lowest 45%, α -0.68; 1.8% rests on samples worth 24 independent ones
750 K: E +5.2, F -2.0, S 0.112, C 0.138, lowest 20%, α -0.56; 5.6% rests on samples worth 50 independent ones
900 K: E +6.6, F -3.6, S 0.132, C 0.089, lowest 9.2%, α -0.48; 10% rests on samples worth 78 independent ones
1050 K: E +7.6, F -5.4, S 0.144, C 0.062, lowest 4.7%, α -0.43; 15% rests on samples worth 101 independent ones
1200 K: E +8.3, F -7.3, S 0.151, C 0.048, lowest 2.7%, α -0.39; 19% rests on samples worth 121 independent ones
1500 K: E +9.4, F -11.4, S 0.161, C 0.039, lowest 1.1%, α -0.34; 26% rests on samples worth 156 independent ones
1800 K: E +10.4, F -15.6, S 0.167, C 0.037, lowest 0.6%, α -0.31; 32% rests on samples worth 193 independent ones

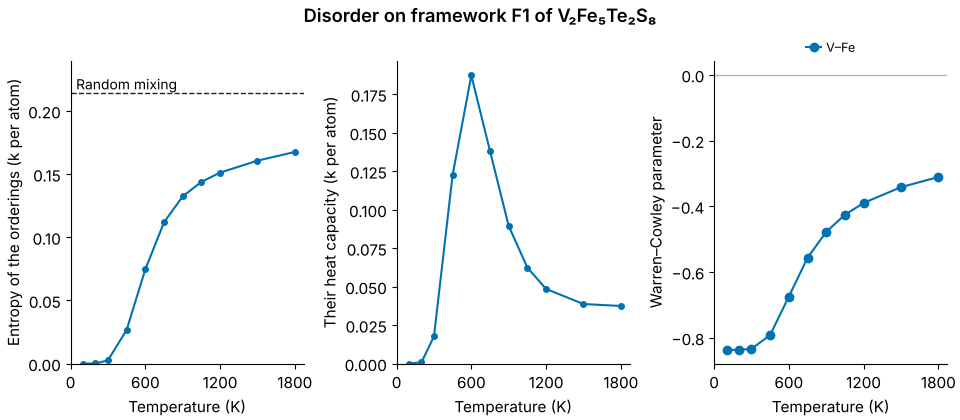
The orderings of framework F1 in equilibrium, without vibrations. Their entropy is 0.003 k per atom at 300 K and 0.132 at 900 K, against 0.214 for random mixing. A negative Warren–Cowley parameter means that unlike neighbours are commoner than by chance.

The lowest ordering of F1:
C2/m; a 28.623, b 3.334, c 5.946, α 90.0, β 96.2, γ 90.0
V 4i 0.094 0.000 0.073
Fe 2d 0.000 0.500 0.500
Fe 4i 0.101 0.500 0.474
Fe 4i 0.189 0.000 0.054
Te 4i 0.251 0.500 0.240
S 4i 0.043 0.500 0.169
S 4i 0.055 0.000 0.675
S 4i 0.153 0.000 0.375
S 4i 0.142 0.500 0.882
V has 6 S at 2.31–2.50 Å; Fe has 6 Te/S at 2.26–2.60 Å.
Volume 16.59 Å³/atom. Energy 0.0 meV/atom.

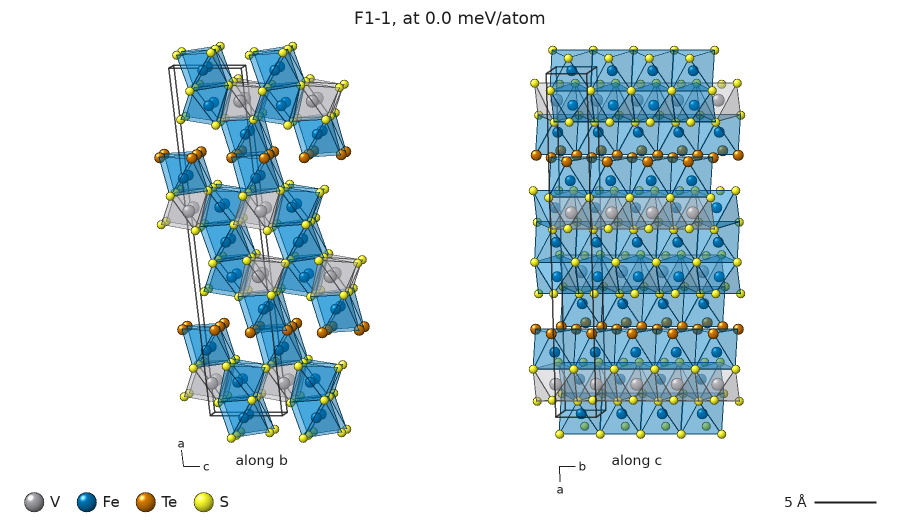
F1-1, at 0.0 meV/atom, seen along b (left) and along c (right), with its conventional cell outlined. Polyhedra are drawn round V and Fe.

The special quasirandom structure of F1, relaxed:
P1; a 6.857, b 9.002, c 14.494, α 90.9, β 98.6, γ 102.1
V 0.901 0.955 0.629
V 0.081 0.007 0.186
V 0.575 0.629 0.623
V 0.585 0.658 0.817
V 0.810 0.298 0.803
V 0.262 0.330 0.815
Fe 0.501 0.997 0.002
Fe 0.472 0.955 0.802
Fe 0.519 0.036 0.202
Fe 0.934 0.005 0.820
Fe 0.096 0.045 0.374
Fe 0.168 0.669 0.003
Fe 0.149 0.620 0.802
Fe 0.194 0.710 0.203
Fe 0.740 0.678 0.183
Fe 0.765 0.711 0.371
Fe 0.832 0.337 0.005
Fe 0.859 0.369 0.205
Fe 0.228 0.284 0.623
Fe 0.401 0.341 0.182
Fe 0.430 0.376 0.372
Te 0.583 0.835 0.490
Te 0.405 0.171 0.500
Te 0.249 0.492 0.494
Te 0.079 0.834 0.497
Te 0.919 0.166 0.494
Te 0.747 0.501 0.495
S 0.704 0.875 0.913
S 0.536 0.209 0.894
S 0.469 0.794 0.110
S 0.296 0.119 0.088
S 0.697 0.078 0.703
S 0.204 0.082 0.719
S 0.298 0.927 0.302
S 0.804 0.924 0.283
S 0.372 0.542 0.917
S 0.200 0.873 0.894
S 0.133 0.463 0.110
S 0.968 0.793 0.088
S 0.361 0.739 0.700
S 0.869 0.741 0.720
S 0.965 0.594 0.299
S 0.466 0.588 0.285
S 0.043 0.222 0.916
S 0.862 0.540 0.893
S 0.802 0.125 0.110
S 0.635 0.455 0.091
S 0.031 0.405 0.700
S 0.532 0.413 0.718
S 0.627 0.257 0.299
S 0.131 0.250 0.283
V has 6 Te/S at 2.30–2.76 Å; Fe has 6 Te/S at 2.26–2.69 Å; V–V contacts of 2.81 Å.
Volume 16.95 Å³/atom. Energy +33.5 meV/atom.

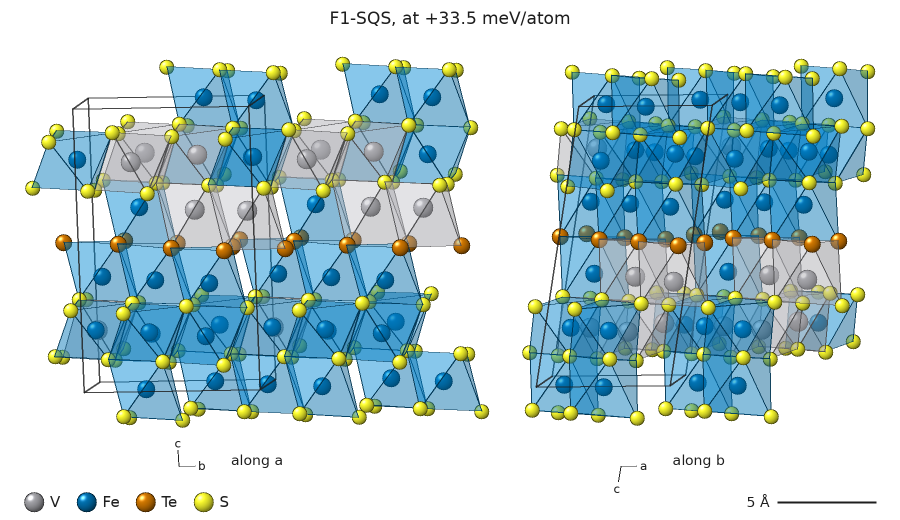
F1-SQS, at +33.5 meV/atom, seen along a (left) and along b (right), with its conventional cell outlined. Polyhedra are drawn round V and Fe.

## Framework F2

Framework F2 was taken from state S49. In its cell of 34 atoms, S and Te share sites and V and Fe share sites, which gives 4849845 arrangements. With the shared sites taken as alike it has space group C2/m, and 4 symmetry operations map the cell on itself. 892 distinct ones were relaxed. A lattice cluster expansion proposed most of them, by importance sampling, but every energy is the potential's own. In 1 the atoms left the framework as they relaxed.

At 300 K, kT = 0.02585 eV. For F2, the 10 largest terms g exp(−ΔE/kT), with ΔE in eV for the cell of 34 atoms above its lowest ordering, and g the number of arrangements that an ordering stands for:
1 × exp(−0.0000/0.02585) = 1
2 × exp(−0.1285/0.02585) = 0.01389
4 × exp(−0.1648/0.02585) = 0.006808
4 × exp(−0.1651/0.02585) = 0.006728
4 × exp(−0.2418/0.02585) = 0.0003471
4 × exp(−0.2423/0.02585) = 0.0003403
4 × exp(−0.2510/0.02585) = 0.000243
4 × exp(−0.2515/0.02585) = 0.0002386
1 × exp(−0.2191/0.02585) = 0.0002086
4 × exp(−0.2738/0.02585) = 0.0001004
The other 882 orderings add 0.0004355.
Z = 1.029, so F = −kT ln Z = -0.0007 eV for the cell, or -0.02 meV/atom. The mean ΔE is 0.0044 eV, so S = ln Z + ⟨ΔE⟩/kT = 0.029 + 0.169 = 0.198 k for the cell, against ln 4849845 = 15.395 k for a random arrangement.

At 900 K, kT = 0.07756 eV. For F2, the 10 largest terms g exp(−ΔE/kT), with ΔE in eV for the cell of 34 atoms above its lowest ordering, and g the number of arrangements that an ordering stands for:
1 × exp(−0.0000/0.07756) = 1
4 × exp(−0.1648/0.07756) = 0.4776
4 × exp(−0.1651/0.07756) = 0.4757
2 × exp(−0.1285/0.07756) = 0.3815
4 × exp(−0.2418/0.07756) = 0.1771
4 × exp(−0.2423/0.07756) = 0.1759
4 × exp(−0.2510/0.07756) = 0.1572
4 × exp(−0.2515/0.07756) = 0.1563
4 × exp(−0.2738/0.07756) = 0.1171
4 × exp(−0.2764/0.07756) = 0.1134
The other 882 orderings add 1.664.
Z = 4.896, so F = −kT ln Z = -0.1232 eV for the cell, or -3.62 meV/atom. The mean ΔE is 0.2217 eV, so S = ln Z + ⟨ΔE⟩/kT = 1.588 + 2.859 = 4.447 k for the cell, against ln 4849845 = 15.395 k for a random arrangement.

For F2 against temperature: the mean energy and the free energy of the arrangements (meV/atom above the lowest state, without vibrations), their entropy and heat capacity (k per atom), the lowest ordering's share, and the Warren–Cowley parameters of nearest shared sites (S-V, S-Fe, V-Te, Fe-Te), which are negative where unlike neighbours are commoner than by chance. Where the atoms' sizes differ much, that shell can miss the longer bonds, and since the parameters are normalised by the overall composition they can then pass their usual bounds. An ordering's symmetry copies count as arrangements here. A random arrangement's entropy is 0.453 k per atom.
100 K: E 0.0, F 0.0, S 0.000, C 0.000, lowest 100%, α -0.23 0.01 1.00 -0.08
200 K: E 0.0, F 0.0, S 0.000, C 0.003, lowest 100%, α -0.23 0.01 1.00 -0.08
300 K: E +0.1, F 0.0, S 0.006, C 0.030, lowest 97%, α -0.23 0.01 1.00 -0.08
450 K: E +1.0, F -0.2, S 0.033, C 0.111, lowest 80%, α -0.22 0.01 1.00 -0.08
600 K: E +2.8, F -0.9, S 0.072, C 0.152, lowest 54%, α -0.21 0.00 1.00 -0.08
750 K: E +4.7, F -2.1, S 0.106, C 0.143, lowest 33%, α -0.20 0.00 0.99 -0.08; 1.8% rests on samples worth 6 independent ones
900 K: E +6.5, F -3.6, S 0.131, C 0.134, lowest 20%, α -0.19 0.00 0.98 -0.08; 5.3% rests on samples worth 10 independent ones
1050 K: E +8.3, F -5.4, S 0.152, C 0.142, lowest 13%, α -0.19 0.00 0.97 -0.08; 11% rests on samples worth 15 independent ones
1200 K: E +10.3, F -7.5, S 0.172, C 0.166, lowest 8.4%, α -0.18 0.00 0.95 -0.08; 19% rests on samples worth 21 independent ones
1500 K: E +15.5, F -12.6, S 0.217, C 0.244, lowest 3.7%, α -0.17 0.00 0.88 -0.08; 39% rests on samples worth 39 independent ones
1800 K: E +22.7, F -18.8, S 0.267, C 0.298, lowest 1.6%, α -0.15 0.00 0.77 -0.07; 60% rests on samples worth 65 independent ones

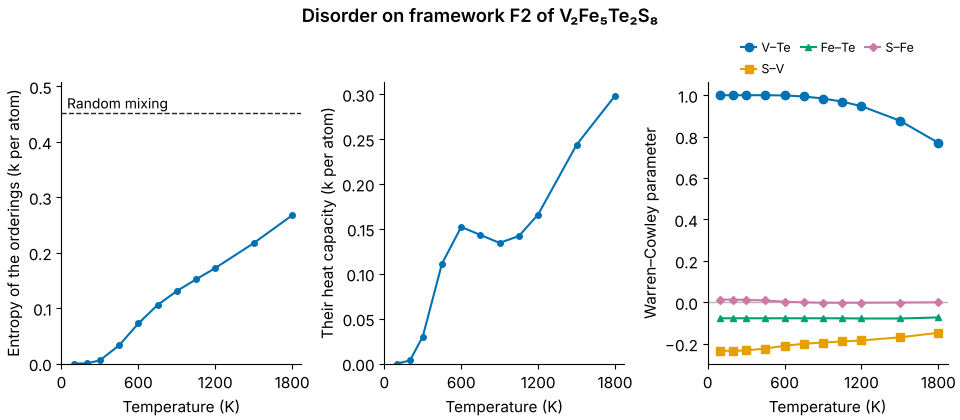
The orderings of framework F2 in equilibrium, without vibrations. Their entropy is 0.006 k per atom at 300 K and 0.131 at 900 K, against 0.453 for random mixing. A negative Warren–Cowley parameter means that unlike neighbours are commoner than by chance.

The lowest ordering of F2:
P-1; a 3.332, b 5.949, c 14.409, α 96.2, β 96.6, γ 90.0
V 2i 0.095 0.073 0.189
Fe 1e 0.500 0.500 0.000
Fe 2i 0.602 0.474 0.202
Fe 2i 0.189 0.055 0.377
Te 2i 0.752 0.240 0.503
S 2i 0.544 0.169 0.087
S 2i 0.056 0.676 0.111
S 2i 0.153 0.375 0.305
S 2i 0.643 0.883 0.284
V has 6 S at 2.31–2.51 Å; Fe has 6 Te/S at 2.26–2.60 Å.
Volume 16.59 Å³/atom. Energy 0.0 meV/atom.

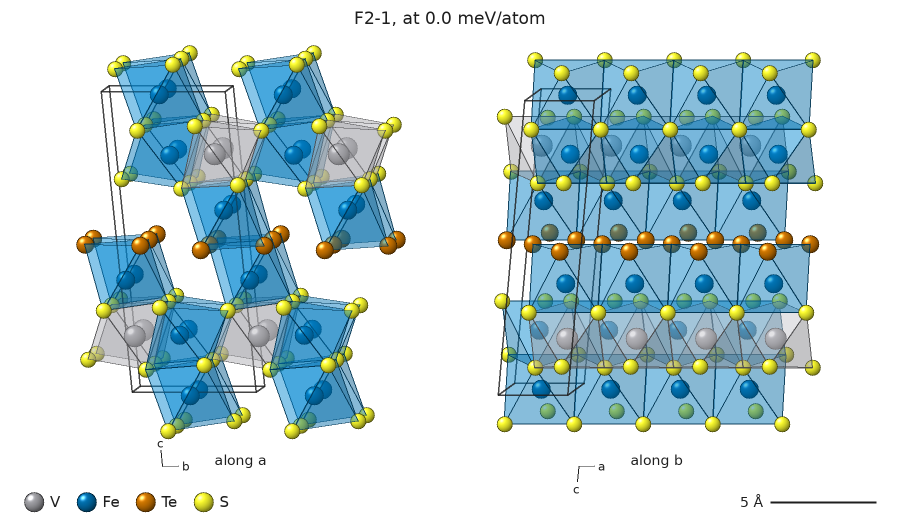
F2-1, at 0.0 meV/atom, seen along a (left) and along b (right), with its conventional cell outlined. Polyhedra are drawn round V and Fe.

The special quasirandom structure of F2, relaxed:
P1; a 6.060, b 6.854, c 14.004, α 83.6, β 84.2, γ 89.9
V 0.506 0.291 0.997
V 0.517 0.680 0.214
V 0.475 0.304 0.788
V 0.942 0.454 0.417
Fe 0.538 0.210 0.216
Fe 0.506 0.817 0.783
Fe 0.928 0.851 0.404
Fe 0.890 0.977 0.195
Fe 0.056 0.066 0.809
Fe 0.051 0.099 0.609
Fe 0.469 0.705 0.992
Fe 0.915 0.448 0.203
Fe 0.070 0.539 0.801
Fe 0.039 0.605 0.587
Te 0.306 0.973 0.108
Te 0.120 0.164 0.310
Te 0.730 0.113 0.505
Te 0.839 0.731 0.074
S 0.813 0.247 0.090
S 0.663 0.045 0.894
S 0.188 0.777 0.896
S 0.617 0.910 0.314
S 0.369 0.084 0.688
S 0.885 0.831 0.707
S 0.199 0.891 0.502
S 0.318 0.469 0.117
S 0.674 0.529 0.881
S 0.183 0.284 0.910
S 0.622 0.428 0.321
S 0.121 0.667 0.299
S 0.375 0.576 0.688
S 0.870 0.322 0.707
S 0.722 0.633 0.508
S 0.222 0.365 0.507
V has 6 Te/S at 2.22–2.78 Å; Fe has 5 or 6 Te/S at 2.23–2.81 Å (uncounted ones from 2.77).
Volume 16.91 Å³/atom. Energy +71.3 meV/atom.

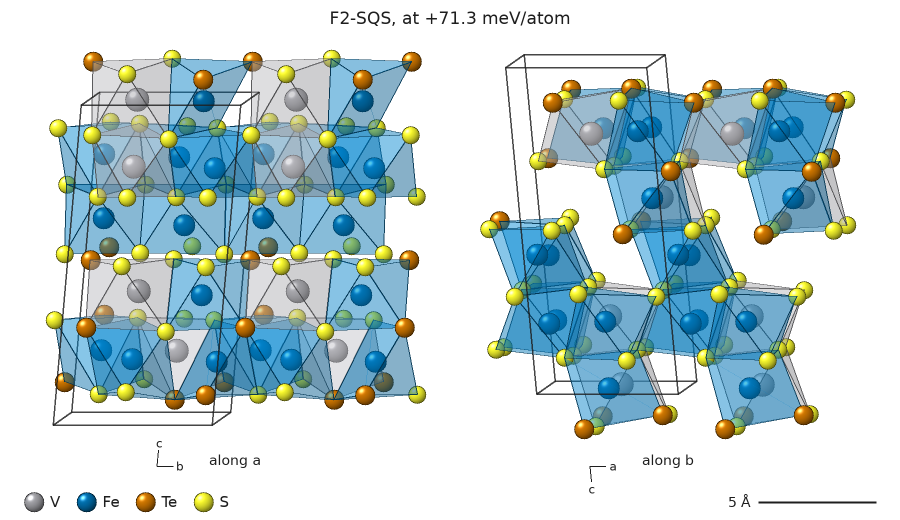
F2-SQS, at +71.3 meV/atom, seen along a (left) and along b (right), with its conventional cell outlined. Polyhedra are drawn round V and Fe.

## Framework F3

Framework F3 was taken from state S61. In its cell of 34 atoms, S and Te share sites and V and Fe share sites, which gives 4849845 arrangements. With the shared sites taken as alike it has space group P1, and 1 symmetry operations map the cell on itself. 1094 distinct ones were relaxed. A lattice cluster expansion proposed most of them, by importance sampling, but every energy is the potential's own. In 2 the atoms left the framework as they relaxed.

At 300 K, kT = 0.02585 eV. For F3, the 10 largest terms g exp(−ΔE/kT), with ΔE in eV for the cell of 34 atoms above its lowest ordering, and g the number of arrangements that an ordering stands for:
1 × exp(−0.0000/0.02585) = 1
1 × exp(−0.1271/0.02585) = 0.007318
1 × exp(−0.1293/0.02585) = 0.006718
1 × exp(−0.1709/0.02585) = 0.001347
1 × exp(−0.1809/0.02585) = 0.0009148
1 × exp(−0.2628/0.02585) = 3.849e-05
1 × exp(−0.2838/0.02585) = 1.708e-05
1 × exp(−0.2956/0.02585) = 1.083e-05
1 × exp(−0.3004/0.02585) = 8.988e-06
1 × exp(−0.3183/0.02585) = 4.5e-06
The other 1084 orderings add 1.771e-05.
Z = 1.016, so F = −kT ln Z = -0.0004 eV for the cell, or -0.01 meV/atom. The mean ΔE is 0.0022 eV, so S = ln Z + ⟨ΔE⟩/kT = 0.016 + 0.085 = 0.101 k for the cell, against ln 4849845 = 15.395 k for a random arrangement.

At 900 K, kT = 0.07756 eV. For F3, the 10 largest terms g exp(−ΔE/kT), with ΔE in eV for the cell of 34 atoms above its lowest ordering, and g the number of arrangements that an ordering stands for:
1 × exp(−0.0000/0.07756) = 1
1 × exp(−0.1271/0.07756) = 0.1941
1 × exp(−0.1293/0.07756) = 0.1887
1 × exp(−0.1709/0.07756) = 0.1104
1 × exp(−0.1809/0.07756) = 0.09708
1 × exp(−0.2628/0.07756) = 0.03376
1 × exp(−0.2838/0.07756) = 0.02575
1 × exp(−0.2956/0.07756) = 0.02213
1 × exp(−0.3004/0.07756) = 0.02079
1 × exp(−0.3183/0.07756) = 0.01651
The other 1084 orderings add 0.342.
Z = 2.051, so F = −kT ln Z = -0.0557 eV for the cell, or -1.64 meV/atom. The mean ΔE is 0.1401 eV, so S = ln Z + ⟨ΔE⟩/kT = 0.718 + 1.807 = 2.526 k for the cell, against ln 4849845 = 15.395 k for a random arrangement.

For F3 against temperature: the mean energy and the free energy of the arrangements (meV/atom above the lowest state, without vibrations), their entropy and heat capacity (k per atom), the lowest ordering's share, and the Warren–Cowley parameters of nearest shared sites (S-V, S-Fe, V-Te, Fe-Te), which are negative where unlike neighbours are commoner than by chance. Where the atoms' sizes differ much, that shell can miss the longer bonds, and since the parameters are normalised by the overall composition they can then pass their usual bounds. An ordering's symmetry copies count as arrangements here. A random arrangement's entropy is 0.453 k per atom.
100 K: E +7.3, F +7.3, S 0.000, C 0.000, lowest 100%, α -0.27 0.01 1.00 -0.01
200 K: E +7.3, F +7.3, S 0.000, C 0.002, lowest 100%, α -0.27 0.01 1.00 -0.01
300 K: E +7.4, F +7.3, S 0.003, C 0.013, lowest 98%, α -0.27 0.01 1.00 -0.01
450 K: E +7.7, F +7.2, S 0.013, C 0.038, lowest 91%, α -0.27 0.01 1.00 -0.01
600 K: E +8.4, F +7.0, S 0.028, C 0.070, lowest 79%, α -0.27 0.01 1.00 -0.01
750 K: E +9.6, F +6.5, S 0.048, C 0.116, lowest 64%, α -0.26 0.01 0.99 -0.01; 2.1% rests on samples worth 20 independent ones
900 K: E +11.4, F +5.7, S 0.074, C 0.173, lowest 49%, α -0.26 0.01 0.98 -0.01; 7.2% rests on samples worth 26 independent ones
1050 K: E +14.0, F +4.5, S 0.105, C 0.223, lowest 35%, α -0.25 0.01 0.96 0.00; 16% rests on samples worth 29 independent ones
1200 K: E +17.1, F +3.0, S 0.137, C 0.252, lowest 24%, α -0.24 0.00 0.92 0.01; 28% rests on samples worth 31 independent ones
1500 K: E +23.9, F -1.4, S 0.196, C 0.273, lowest 10%, α -0.22 0.00 0.83 0.02; 53% rests on samples worth 39 independent ones
1800 K: E +31.2, F -7.1, S 0.247, C 0.290, lowest 4.2%, α -0.19 -0.01 0.73 0.04; 71% rests on samples worth 53 independent ones

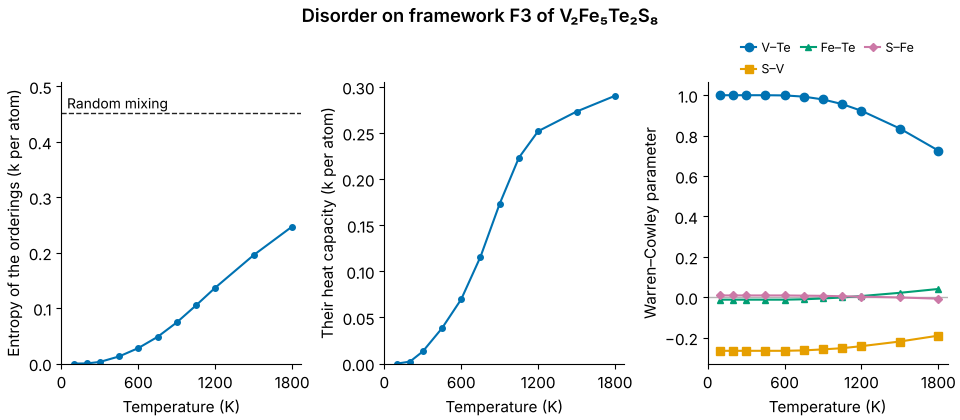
The orderings of framework F3 in equilibrium, without vibrations. Their entropy is 0.003 k per atom at 300 K and 0.074 at 900 K, against 0.453 for random mixing. A negative Warren–Cowley parameter means that unlike neighbours are commoner than by chance.

The lowest ordering of F3:
P1; a 5.731, b 6.809, c 14.725, α 96.6, β 90.1, γ 90.3
V 0.669 0.125 0.420
V 0.684 0.218 0.858
V 0.670 0.609 0.420
V 0.684 0.734 0.856
Fe 0.674 0.929 0.642
Fe 0.670 0.015 0.011
Fe 0.168 0.111 0.442
Fe 0.687 0.826 0.263
Fe 0.179 0.418 0.647
Fe 0.677 0.419 0.643
Fe 0.669 0.513 0.010
Fe 0.169 0.636 0.445
Fe 0.688 0.328 0.263
Fe 0.186 0.722 0.833
Te 0.451 0.053 0.167
Te 0.909 0.788 0.106
Te 0.450 0.551 0.167
Te 0.909 0.289 0.106
S 0.912 0.191 0.710
S 0.948 0.994 0.906
S 0.426 0.251 0.972
S 0.415 0.853 0.369
S 0.895 0.888 0.501
S 0.429 0.154 0.568
S 0.928 0.088 0.303
S 0.449 0.957 0.778
S 0.925 0.693 0.707
S 0.938 0.485 0.903
S 0.426 0.755 0.973
S 0.405 0.354 0.367
S 0.915 0.387 0.501
S 0.438 0.652 0.569
S 0.930 0.589 0.304
S 0.446 0.455 0.780
V has 6 S at 2.23–2.58 Å; Fe has 6 Te/S at 2.21–2.63 Å.
Volume 16.79 Å³/atom. Energy +7.3 meV/atom.

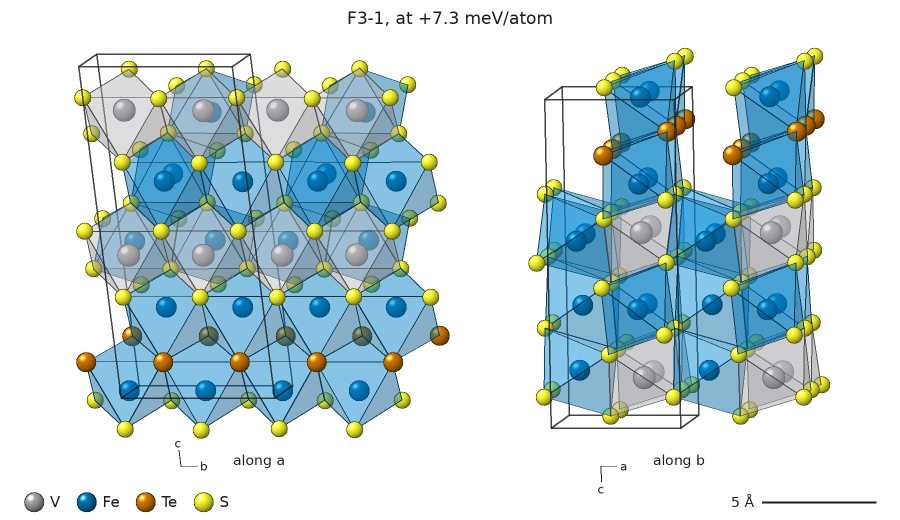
F3-1, at +7.3 meV/atom, seen along a (left) and along b (right), with its conventional cell outlined. Polyhedra are drawn round V and Fe.

The special quasirandom structure of F3, relaxed:
P1; a 5.782, b 6.719, c 14.942, α 95.5, β 91.4, γ 91.1
V 0.660 0.950 0.625
V 0.651 0.143 0.459
V 0.654 0.631 0.455
V 0.697 0.471 0.017
Fe 0.684 0.051 0.044
Fe 0.693 0.223 0.855
Fe 0.145 0.164 0.433
Fe 0.675 0.866 0.218
Fe 0.184 0.403 0.656
Fe 0.654 0.373 0.634
Fe 0.685 0.698 0.852
Fe 0.172 0.598 0.453
Fe 0.697 0.290 0.206
Fe 0.219 0.740 0.855
Te 0.386 0.862 0.356
Te 0.970 0.792 0.098
Te 0.922 0.699 0.711
Te 0.907 0.593 0.298
S 0.904 0.182 0.710
S 0.914 0.960 0.914
S 0.430 0.241 0.969
S 0.917 0.901 0.507
S 0.378 0.144 0.573
S 0.861 0.111 0.315
S 0.481 0.938 0.779
S 0.432 0.063 0.155
S 0.951 0.481 0.904
S 0.484 0.757 0.979
S 0.420 0.368 0.376
S 0.912 0.397 0.516
S 0.424 0.653 0.582
S 0.451 0.446 0.779
S 0.503 0.560 0.161
S 0.953 0.282 0.094
V has 6 Te/S at 2.23–2.80 Å; Fe has 5 or 6 Te/S at 2.20–2.80 Å; V–V contacts of 2.90 Å.
Volume 16.99 Å³/atom. Energy +101.1 meV/atom.

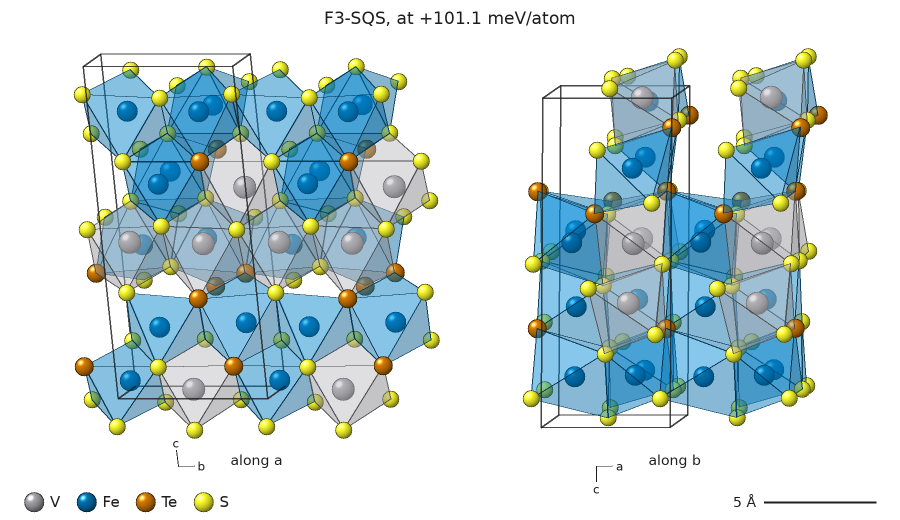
F3-SQS, at +101.1 meV/atom, seen along a (left) and along b (right), with its conventional cell outlined. Polyhedra are drawn round V and Fe.

## Competing phases

145 phases of these elements were relaxed in the same potential. They are known or predicted structures, some with an element swapped. The lowest mixture of them with the composition V2Fe5Te2S8, by shares of the atoms, with formation energies in eV per atom:
0.2745 of V3S4 (C2/m), -1.1642
0.2353 of FeS2 (Pa-3), -0.6022
0.1765 of FeTe2 (Pnnm), -0.2205
0.3137 of FeS (P63/mmc), -0.4808
The mixture's formation energy is -0.6510 and that of the lowest state of V2Fe5Te2S8 is -0.6031 eV per atom, so the crystal lies 48.0 meV/atom above the mixture at 0 K, without zero-point energy. At 0 K in this potential, V2Fe5Te2S8 is unstable against decomposition into V3S4, FeS2, FeTe2 and FeS. A competing phase that the list lacks would raise that height.

Other phases, with the space group that each started in, its formation energy in eV per atom and its height in meV per atom above that mixture's plane:
V2FeS4 (C2/m) -0.952, +2
FeS2 (Pnnm) -0.592, +10
V3FeS6 (P6322) -0.974, +21
FeS (P4/nmm) -0.458, +22
FeTe2 (Pa-3) -0.197, +23
Fe7S8 (C2/c) -0.481, +24
Fe7S8 (P3121) -0.481, +24
Fe9S8 (Fm-3m) -0.435, +24
VFe2S4 (Cm) -0.716, +27
V3S4 (P63/m) -1.136, +28
V4FeS8 (P63/mmc) -0.984, +34
V5S8 (P312) -1.094, +37
V2S3 (P21/m) -1.102, +41
V5S8 (C2/m) -1.070, +62
V5S6 (P-31c) -1.121, +62
FeS (R3m) -0.415, +66
Fe3S4 (Fd-3m) -0.467, +66
V3FeS6 (R-3) -0.929, +66
V2S3 (P-31c) -1.076, +67
V2S3 (R-3) -1.076, +67
V4FeS8 (P-1) -0.946, +72
V7S8 (C2/m) -1.119, +74
V7S12 (C2/m) -1.042, +78
V3S5 (P1) -1.043, +81
Fe4S5 (P-1) -0.438, +84
Fe4S5 (P4/n) -0.438, +84
V5S8 (P-1) -1.044, +87
V7S8 (P-3m1) -1.102, +91
V3S5 (P-1) -1.026, +98
Fe3Te4 (R-3) -0.103, +102
Fe4Te3S (P4mm) -0.162, +104
FeTe (P4/nmm) -0.083, +112
Fe4Te3S (Amm2) -0.152, +114
Fe (Im-3m) 0.000, +117
Fe (I4/mmm) 0.000, +117
Fe (Fmmm) 0.000, +117
FeTe2 (P-3m1) -0.092, +129
Fe3Te2 (P21/m) -0.043, +136
FeTe (R-3m) -0.049, +146
VS (Pnma) -1.070, +147
VTeS (C2/m) -0.742, +160
VS2 (P63/mmc) -0.930, +163
VS (P63/mmc) -1.052, +165
VS (P63/mmc) -1.048, +169
VFeTe3 (P21/m) -0.282, +223
V9S8 (P1) -1.016, +224
VS2 (Cmcm) -0.859, +234
VS2 (C2) -0.857, +237
VFe8 (I4/mmm) -0.043, +238
VTeS2 (P2/m) -0.650, +238
V5S4 (I4/m) -1.019, +240
VS2 (P-1) -0.849, +245
Fe (Fm-3m) 0.152, +269
Te (P3221) 0.000, +272
Te (P3121) 0.000, +272
VFeTe2 (P21/c) -0.291, +272
Te (Cmmm) 0.000, +272
VS (Fm-3m) -0.942, +276
VFeTe2 (Pmna) -0.279, +284
VTe2 (C2/m) -0.420, +292
V2FeTe4 (C2/m) -0.335, +292
VTe2 (Pa-3) -0.416, +296
V2Te9 (C2/c) -0.215, +297
FeS2 (R-3m) -0.300, +302
V2FeTe4 (Cm) -0.324, +303
VTe2 (P-3m1) -0.408, +303
VTe3 (P21/c) -0.296, +306
VTe5 (Cmcm) -0.181, +311
VS3 (P21/m) -0.717, +314
VFe5 (P4/mmm) -0.047, +315
V5Te8 (C2/m) -0.452, +327
Te (Pm-3m) 0.066, +339
V2Te3 (P-1) -0.456, +343
VFe4 (P42/m) -0.068, +344
V2Te3 (P-31c) -0.437, +362
V5Te8 (P-3m1) -0.414, +365
V3Te4 (C2/m) -0.471, +366
VS4 (C2/c) -0.616, +378
VTe2 (P63/mmc) -0.320, +392
VFe4 (Fmmm) -0.013, +398
VFe3 (Fm-3m) -0.081, +404
V3Te4 (P63/m) -0.415, +422
V2S9 (C2/c) -0.545, +435
V3Te4 (P-3m1) -0.371, +466
VFe3 (Cmmm) -0.017, +468
V2Fe5 (I4/mmm) -0.048, +490
VFe3 (I4/mmm) 0.030, +515
VTe (P63/mmc) -0.401, +530
VFe2 (I4/mmm) -0.075, +533
V9Te8 (P1) -0.416, +554
V5Te4 (I4/m) -0.411, +593
TeS (P1) 0.039, +598
V3Fe5 (Cmmm) -0.061, +608
VFe2 (Fd-3m) 0.025, +632
V2Fe3 (I4/mmm) -0.061, +645
V3Fe4 (R-3) -0.056, +692
TeS2 (C2) 0.049, +703
V21S8 (I4/m) -0.650, +734
V3S (P42/nbc) -0.615, +789
V3S (P42/n) -0.615, +789
V3S (I-42m) -0.609, +794
VFe (Pm-3m) -0.055, +798
TeS7 (P1) 0.037, +810
VFe (Cmmm) -0.038, +816
VFe (R-3m) -0.034, +819
S (Fddd) 0.000, +845
S (P2/c) 0.002, +847
S (P21) 0.003, +847
S (P212121) 0.007, +852
V7Fe6 (R-3m) -0.041, +869
V3Fe2 (P2/m) -0.066, +935
V5Fe3 (P4/mmm) -0.075, +963
V2Fe (P-3m1) -0.099, +1000
V5Fe2 (C2/m) -0.092, +1077
V3Fe (Pm-3n) -0.100, +1122
V3Fe (P4/mmm) -0.092, +1130
V3Fe (Fm-3m) -0.081, +1140
V6S (C2/c) -0.332, +1151
V6S (P-1) -0.329, +1154
V13Fe3 (Amm2) -0.072, +1242
V4Fe (C2/m) -0.046, +1250
V13Fe3 (Amm2) -0.060, +1253
V5Fe (Cmmm) -0.076, +1268
V13Fe2 (P-1) -0.060, +1333
V7Fe (I4/mmm) -0.054, +1352
V8Fe (I4/mmm) -0.051, +1375
V10Fe (C2/m) -0.041, +1415
V11Fe (Immm) -0.035, +1432
V14Fe (P-1) -0.029, +1463
V17Fe (Cmmm) -0.023, +1485
V19Fe (P2/m) -0.021, +1495
V (Im-3m) 0.000, +1590
V (Fm-3m) 0.234, +1824
V (P63/mmc) 0.262, +1852

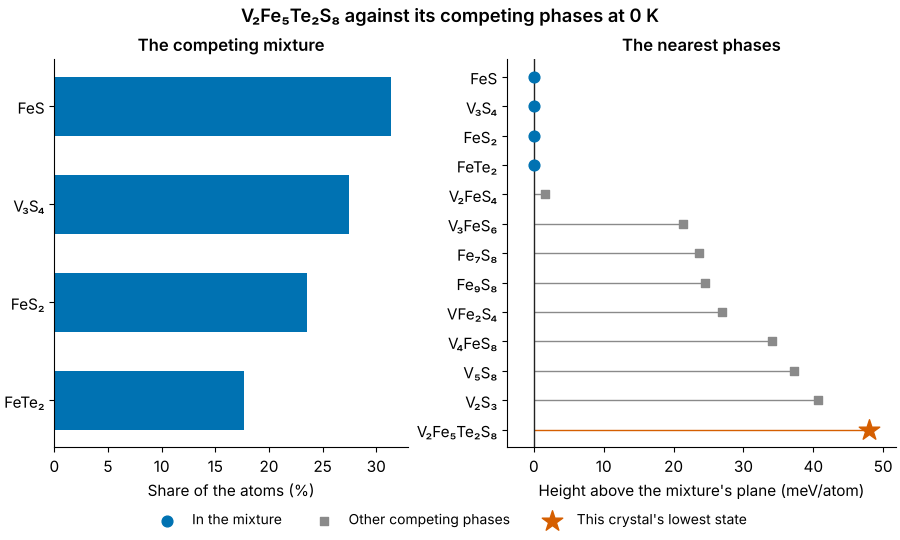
At 0 K the lowest state of V2Fe5Te2S8 lies 48.0 meV/atom above the lowest mixture of the competing phases that were tried, which by shares of the atoms is 31% FeS, 27% V3S4, 24% FeS2 and 18% FeTe2. On the right, the lowest form of each nearby phase is set against a plane through the mixture's energies.

## The polymorphs against temperature

A polymorph is one ordered structure, or one framework with all its orderings, and states of nearly the same structure count as one. Its free energy is its static energy, with the free energy of its own orderings if it has any, plus harmonic vibrations, which for a framework are interpolated between those of up to three orderings. The symmetry copies of a framework's lowest ordering don't count as entropy in it, though some may remain where its symmetry wasn't found. Polymorphs don't mix: at each temperature the crystal takes the one of lowest free energy. The harmonic estimate flatters floppy frameworks, above all when hot, and knows nothing of melting. Orderings are worked out for only a few frameworks at most, so any other polymorph has no entropy of mixing, and its free energy is an upper bound.

The polymorphs in order of free energy at 300 K, with the space group (at a tolerance of its own, so it can differ from the other tables') and the volume in Å³/atom of the lowest state, and the energy in meV per atom above the products: static, and then the free energy at 100, 300, 600 and 900 K:
F2, C2/m, 16.59: +48.0; +42.6, +38.7, +29.3, +29.6 (orderings of one framework, which takes in F1)
F3, P1, 16.79: +55.3; +49.5, +44.7, +35.1, +36.4 (orderings of one framework)
S86, P1, 16.84: +63.3; +57.3, +52.3, +43.3, +46.0
S172, P1, 16.92: +68.8; +62.5, +57.5, +48.3, +52.5 (vibrations borrowed from the most alike state)
S192, P1, 16.89: +69.3; +62.9, +57.8, +48.5, +52.4 (vibrations borrowed from the most alike state)
S226, P1, 16.92: +70.6; +64.2, +59.1, +49.7, +53.7 (vibrations borrowed from the most alike state)
S266, P1, 16.89: +71.8; +65.2, +59.4, +49.1, +52.2
S253, P1, 16.91: +71.4; +65.0, +59.9, +50.5, +54.5 (vibrations borrowed from the most alike state)
S261, P-1, 16.97: +71.6; +65.7, +60.8, +51.9, +56.4 (vibrations borrowed from the most alike state)
S315, P1, 16.56: +72.8; +66.7, +61.0, +50.9, +54.2 (its lowest state is S302)
S604, P1, 17.82: +89.3; +75.9, +62.6, +39.2, +29.0 (soft modes, so its free energy is rough)
S605, P1, 17.82: +89.3; +76.0, +62.6, +39.2, +29.0 (soft modes, so its free energy is rough)
S611, P1, 17.83: +89.5; +76.1, +62.7, +39.4, +29.1 (soft modes, so its free energy is rough)
S613, P1, 17.83: +89.5; +76.1, +62.7, +39.4, +29.2 (soft modes, so its free energy is rough)
S340, P1, 16.78: +74.5; +68.5, +63.5, +54.4, +58.8 (vibrations borrowed from the most alike state)
S651, P1, 17.90: +90.8; +77.4, +64.0, +40.7, +30.4 (soft modes, so its free energy is rough)
S641, P1, 17.66: +90.4; +77.5, +65.0, +43.1, +34.2 (soft modes, so its free energy is rough)
S693, P1, 17.98: +92.2; +78.7, +65.1, +41.6, +31.1 (soft modes, so its free energy is rough)
S364, Cm, 17.05: +76.3; +70.1, +65.2, +56.2, +60.6 (vibrations borrowed from the most alike state)
S688, P1, 17.85: +92.0; +79.2, +67.0, +45.4, +35.6 (vibrations borrowed from the most alike state; soft modes, so its free energy is rough)
S922, P1, 17.95: +98.2; +84.1, +70.0, +45.4, +33.8 (soft modes, so its free energy is rough)
S938, P1, 17.96: +98.5; +84.3, +70.1, +45.3, +33.6 (soft modes, so its free energy is rough)
S928, P1, 17.95: +98.4; +84.3, +70.2, +45.7, +34.2 (soft modes, so its free energy is rough)
S942, P1, 17.96: +98.6; +84.5, +70.5, +45.9, +34.4 (soft modes, so its free energy is rough)

Would V2Fe5Te2S8 split into other compounds? At each temperature in K, its lowest polymorph, that polymorph's free energy in meV per atom above the products', so that it splits where this is positive, and the reaction:
0 (static): S1, +48.0; 3 V2Fe5Te2S8 → 2 V3S4 + 4 FeS2 + 3 FeTe2 + 8 FeS
100: F2, +42.6; V2Fe5Te2S8 → 2 FeS + FeS2 + FeTe2 + V2FeS4
200: F2, +40.9; V2Fe5Te2S8 → 2 FeS + FeS2 + FeTe2 + V2FeS4
300: F2, +38.7; V2Fe5Te2S8 → 2 FeS + FeS2 + FeTe2 + V2FeS4
450: F2, +34.6; V2Fe5Te2S8 → 2 FeS + FeS2 + FeTe2 + V2FeS4
600: F2, +29.3; V2Fe5Te2S8 → 2 FeS + FeS2 + FeTe2 + V2FeS4
750: F2, +29.1; V2Fe5Te2S8 → 4 FeS + 2 Te + V2FeS4
900: S605, +29.0; V2Fe5Te2S8 → 4 FeS + 2 Te + V2FeS4

In this potential, at 100, 200, 300, 450 and 600 K V2Fe5Te2S8 is unstable, and would split into FeS, FeS2, FeTe2 and V2FeS4; at 750 and 900 K it is unstable, and would split into FeS, Te and V2FeS4. The products are the lowest mixture of the competing phases at each temperature, as ordered harmonic solids or ideal gases at 1 bar. There are no liquids, so a temperature at which a gas appears is rough. They form no solid solutions, which flatters a hot crystal. Nothing here says how fast it would split.

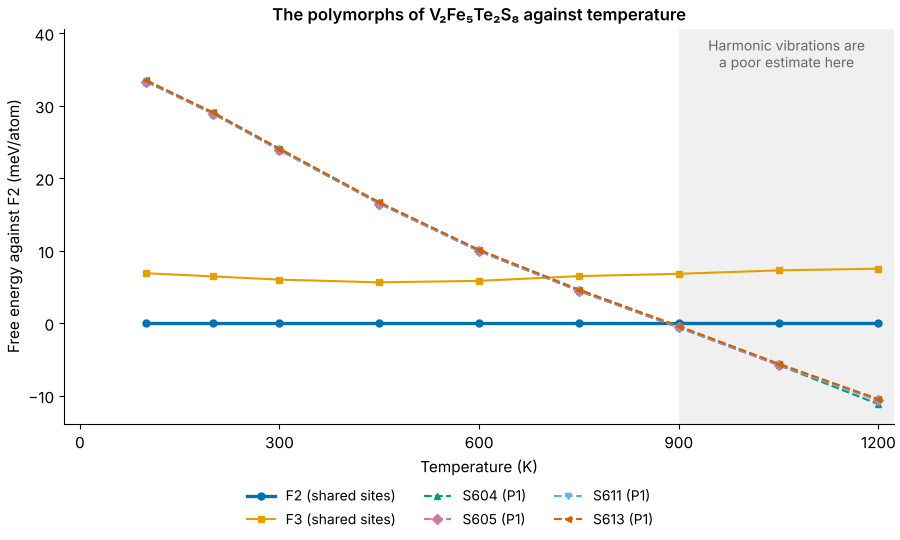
The free energies of the 6 polymorphs that come nearest to the lowest at some temperature up to 900 K, each with harmonic vibrations and any orderings of its own. The lowest is F2 from 100 to 750 K and S605 at 900 K. The next is F3 at 300 K, 6.0 meV/atom higher, and S604 at 900 K, 0.0 meV/atom higher. Dashed lines are rough: S604, S605, S611 and S613 owe much to soft modes, where the harmonic estimate is poor.

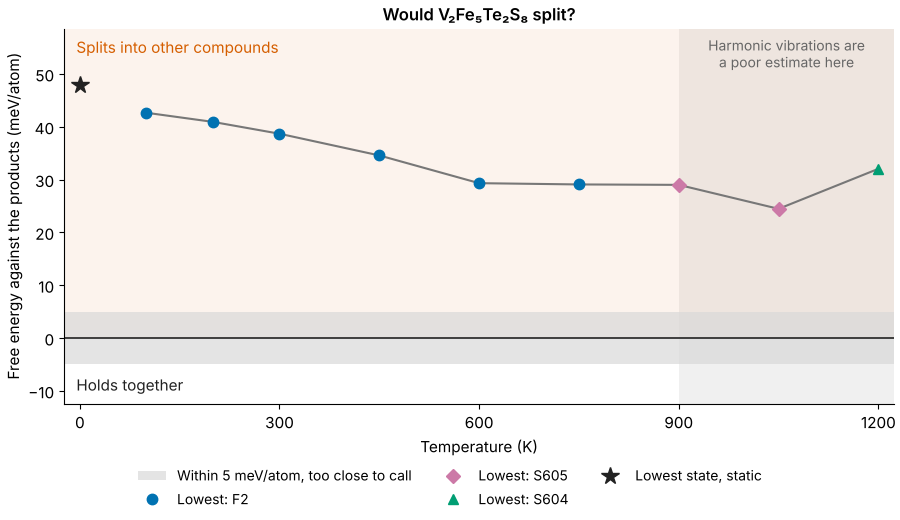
The free energy of the lowest polymorph against the lowest products at each temperature, in the learned potential with harmonic vibrations on both sides. It lies at +38.7 meV/atom at 300 K and +29.0 at 900 K. S605 owes much to soft modes, where the harmonic estimate is poor. The products are FeS, FeS2, FeTe2 and V2FeS4 at 300 K, and FeS, Te and V2FeS4 at 900 K. By 1200 K they are FeS, V2FeS4 and Te2 gas. They form no solid solutions, and nothing is allowed to melt.
